# Local structure and the atoms' vibrations: ZrTa2In3F23, polymorph F2

The nominal charges in ZrTa2In3F23 are Zr +4, Ta +5, In +3 and F -1.

The phonons here are calculated in the learned interatomic potential that was used for the structure search.

Total scattering and X-ray absorption fine structure see distances between atoms, blurred by vibration. Neighbours tend to move together, so the blur is less than their separate motions would give. For two atoms joined by the unit vector d, the mean square relative displacement is σ² = d·U₁·d + d·U₂·d − 2⟨(d·u₁)(d·u₂)⟩, where U is an atom's own mean square displacement and the last term is summed over all the phonons with their phases.

Polymorph F2's values are those of ordering F2-1 (P1, 58 atoms) alone. It stands for 100% of the weight at 300 K, which is its own and that of any other orderings that weren't calculated and are assigned to it. It is periodic, so disorder among the sites isn't included.

## Polymorph F2

The phonons are the learned potential's, from a supercell of 3016 atoms and a mesh of 12×6×4 wave vectors. Distances are those of its static structure, with no thermal expansion.

### Near contacts

Each row is a set of contacts that symmetry makes equal, in the first shell of its two elements. Two elements are listed if their shortest distance is within 1.25 times the larger of their nearest-neighbour distances. A shell ends at the widest gap in their distances that begins within 1.35 times the shortest. σ² is in Å². The last column is the share of the two atoms' separate motion at 300 K that their moving together removes.

| Pair | Length (Å) | In the primitive cell | σ² at 20 K | σ² at 100 K | σ² at 200 K | σ² at 300 K | σ² at 450 K | σ² at 600 K | Correlation |
| --- | --- | --- | --- | --- | --- | --- | --- | --- | --- |
| Zr–F | 1.998 | 1 | 0.0022 | 0.0023 | 0.0026 | 0.0031 | 0.0041 | 0.0051 | 82% |
| Zr–F | 2.022 | 1 | 0.0022 | 0.0023 | 0.0026 | 0.0031 | 0.0040 | 0.0050 | 82% |
| Zr–F | 2.026 | 1 | 0.0021 | 0.0022 | 0.0025 | 0.0029 | 0.0038 | 0.0047 | 82% |
| Zr–F | 2.041 | 1 | 0.0023 | 0.0023 | 0.0026 | 0.0031 | 0.0040 | 0.0051 | 83% |
| Zr–F | 2.041 | 1 | 0.0021 | 0.0022 | 0.0025 | 0.0029 | 0.0037 | 0.0047 | 83% |
| Zr–F | 2.048 | 1 | 0.0023 | 0.0023 | 0.0026 | 0.0030 | 0.0039 | 0.0049 | 82% |
| Zr–F | 2.058 | 1 | 0.0023 | 0.0024 | 0.0027 | 0.0032 | 0.0042 | 0.0052 | 82% |
| Zr–F | 2.065 | 1 | 0.0022 | 0.0023 | 0.0026 | 0.0031 | 0.0041 | 0.0051 | 81% |
| Zr–F | 2.068 | 1 | 0.0025 | 0.0026 | 0.0030 | 0.0037 | 0.0049 | 0.0062 | 80% |
| Zr–F | 2.092 | 1 | 0.0024 | 0.0025 | 0.0029 | 0.0035 | 0.0046 | 0.0059 | 79% |
| Zr–F | 2.104 | 1 | 0.0026 | 0.0027 | 0.0032 | 0.0039 | 0.0052 | 0.0066 | 79% |
| Zr–F | 2.119 | 1 | 0.0027 | 0.0028 | 0.0033 | 0.0041 | 0.0055 | 0.0070 | 78% |
| Zr–F | 2.128 | 1 | 0.0028 | 0.0029 | 0.0035 | 0.0044 | 0.0059 | 0.0076 | 77% |
| Zr–F | 2.137 | 1 | 0.0026 | 0.0029 | 0.0035 | 0.0044 | 0.0060 | 0.0077 | 75% |
| Zr–F | 2.210 | 1 | 0.0034 | 0.0037 | 0.0049 | 0.0064 | 0.0089 | 0.0116 | 66% |
| In–F | 2.020 | 1 | 0.0020 | 0.0021 | 0.0023 | 0.0027 | 0.0035 | 0.0043 | 85% |
| In–F | 2.021 | 1 | 0.0020 | 0.0021 | 0.0023 | 0.0027 | 0.0035 | 0.0044 | 87% |
| In–F | 2.036 | 1 | 0.0023 | 0.0024 | 0.0027 | 0.0032 | 0.0042 | 0.0053 | 82% |
| In–F | 2.037 | 1 | 0.0021 | 0.0022 | 0.0025 | 0.0029 | 0.0038 | 0.0048 | 83% |
| In–F | 2.037 | 1 | 0.0021 | 0.0022 | 0.0025 | 0.0029 | 0.0038 | 0.0048 | 86% |
| In–F | 2.041 | 1 | 0.0021 | 0.0022 | 0.0025 | 0.0029 | 0.0038 | 0.0048 | 84% |
| In–F | 2.044 | 1 | 0.0022 | 0.0023 | 0.0026 | 0.0031 | 0.0041 | 0.0052 | 86% |
| In–F | 2.048 | 1 | 0.0021 | 0.0022 | 0.0026 | 0.0032 | 0.0041 | 0.0052 | 80% |
| In–F | 2.049 | 1 | 0.0021 | 0.0022 | 0.0025 | 0.0030 | 0.0040 | 0.0050 | 83% |
| In–F | 2.050 | 1 | 0.0023 | 0.0023 | 0.0027 | 0.0032 | 0.0042 | 0.0053 | 81% |
| In–F | 2.055 | 1 | 0.0023 | 0.0024 | 0.0028 | 0.0034 | 0.0045 | 0.0057 | 85% |
| In–F | 2.058 | 1 | 0.0023 | 0.0023 | 0.0027 | 0.0032 | 0.0042 | 0.0053 | 85% |
| In–F | 2.058 | 1 | 0.0023 | 0.0023 | 0.0027 | 0.0032 | 0.0042 | 0.0053 | 82% |
| In–F | 2.058 | 1 | 0.0022 | 0.0023 | 0.0027 | 0.0033 | 0.0043 | 0.0055 | 80% |
| In–F | 2.061 | 1 | 0.0023 | 0.0024 | 0.0028 | 0.0034 | 0.0044 | 0.0056 | 84% |
| In–F | 2.063 | 1 | 0.0023 | 0.0024 | 0.0027 | 0.0033 | 0.0043 | 0.0055 | 82% |
| In–F | 2.064 | 1 | 0.0022 | 0.0023 | 0.0027 | 0.0032 | 0.0042 | 0.0053 | 82% |
| In–F | 2.064 | 1 | 0.0023 | 0.0024 | 0.0028 | 0.0033 | 0.0044 | 0.0056 | 84% |
| In–F | 2.068 | 1 | 0.0023 | 0.0024 | 0.0028 | 0.0034 | 0.0044 | 0.0056 | 81% |
| In–F | 2.071 | 1 | 0.0023 | 0.0025 | 0.0028 | 0.0035 | 0.0046 | 0.0058 | 85% |
| In–F | 2.075 | 1 | 0.0023 | 0.0024 | 0.0029 | 0.0035 | 0.0047 | 0.0059 | 81% |
| In–F | 2.080 | 1 | 0.0026 | 0.0027 | 0.0033 | 0.0040 | 0.0054 | 0.0069 | 82% |
| In–F | 2.081 | 1 | 0.0025 | 0.0027 | 0.0032 | 0.0040 | 0.0054 | 0.0068 | 80% |
| In–F | 2.082 | 1 | 0.0024 | 0.0026 | 0.0030 | 0.0038 | 0.0050 | 0.0064 | 80% |
| In–F | 2.083 | 1 | 0.0024 | 0.0026 | 0.0030 | 0.0037 | 0.0050 | 0.0063 | 83% |
| In–F | 2.086 | 1 | 0.0024 | 0.0025 | 0.0030 | 0.0037 | 0.0049 | 0.0062 | 80% |
| In–F | 2.086 | 1 | 0.0024 | 0.0026 | 0.0031 | 0.0038 | 0.0051 | 0.0065 | 80% |
| In–F | 2.108 | 1 | 0.0024 | 0.0026 | 0.0032 | 0.0041 | 0.0055 | 0.0070 | 81% |
| In–F | 2.144 | 1 | 0.0027 | 0.0030 | 0.0038 | 0.0049 | 0.0068 | 0.0088 | 73% |
| In–F | 2.145 | 1 | 0.0027 | 0.0030 | 0.0039 | 0.0051 | 0.0071 | 0.0091 | 71% |
| In–F | 2.149 | 1 | 0.0028 | 0.0031 | 0.0041 | 0.0054 | 0.0074 | 0.0096 | 74% |
| In–F | 2.154 | 1 | 0.0032 | 0.0035 | 0.0045 | 0.0059 | 0.0083 | 0.0107 | 71% |
| In–F | 2.178 | 1 | 0.0034 | 0.0039 | 0.0054 | 0.0072 | 0.0102 | 0.0133 | 69% |
| In–F | 2.180 | 1 | 0.0035 | 0.0042 | 0.0059 | 0.0079 | 0.0113 | 0.0147 | 70% |
| In–F | 2.187 | 1 | 0.0030 | 0.0036 | 0.0051 | 0.0068 | 0.0096 | 0.0126 | 69% |
| In–F | 2.191 | 1 | 0.0035 | 0.0040 | 0.0054 | 0.0072 | 0.0101 | 0.0132 | 66% |
| In–F | 2.225 | 1 | 0.0033 | 0.0042 | 0.0061 | 0.0083 | 0.0118 | 0.0154 | 65% |
| In–F | 2.278 | 1 | 0.0036 | 0.0049 | 0.0074 | 0.0103 | 0.0148 | 0.0195 | 59% |
| In–F | 2.300 | 1 | 0.0039 | 0.0060 | 0.0097 | 0.0138 | 0.0200 | 0.0264 | 42% |
| In–F | 2.351 | 1 | 0.0059 | 0.0093 | 0.0158 | 0.0227 | 0.0334 | 0.0442 | 23% |
| Ta–F | 1.825 | 1 | 0.0013 | 0.0013 | 0.0014 | 0.0014 | 0.0017 | 0.0019 | 94% |
| Ta–F | 1.830 | 1 | 0.0014 | 0.0014 | 0.0014 | 0.0015 | 0.0017 | 0.0020 | 94% |
| Ta–F | 1.831 | 1 | 0.0014 | 0.0014 | 0.0014 | 0.0015 | 0.0017 | 0.0020 | 95% |
| Ta–F | 1.832 | 1 | 0.0014 | 0.0014 | 0.0014 | 0.0015 | 0.0017 | 0.0020 | 93% |
| Ta–F | 1.832 | 1 | 0.0014 | 0.0014 | 0.0014 | 0.0015 | 0.0017 | 0.0020 | 94% |
| Ta–F | 1.834 | 1 | 0.0014 | 0.0014 | 0.0014 | 0.0015 | 0.0017 | 0.0020 | 93% |
| Ta–F | 1.838 | 1 | 0.0014 | 0.0014 | 0.0014 | 0.0015 | 0.0018 | 0.0021 | 94% |
| Ta–F | 1.842 | 1 | 0.0014 | 0.0014 | 0.0014 | 0.0015 | 0.0018 | 0.0021 | 95% |
| Ta–F | 1.842 | 1 | 0.0014 | 0.0014 | 0.0014 | 0.0015 | 0.0018 | 0.0021 | 94% |
| Ta–F | 1.848 | 1 | 0.0015 | 0.0015 | 0.0015 | 0.0016 | 0.0019 | 0.0022 | 93% |
| Ta–F | 1.854 | 1 | 0.0015 | 0.0015 | 0.0015 | 0.0016 | 0.0019 | 0.0023 | 93% |
| Ta–F | 1.854 | 1 | 0.0015 | 0.0015 | 0.0015 | 0.0017 | 0.0020 | 0.0024 | 95% |
| Ta–F | 1.946 | 1 | 0.0019 | 0.0019 | 0.0020 | 0.0023 | 0.0029 | 0.0036 | 92% |
| Ta–F | 1.970 | 1 | 0.0020 | 0.0020 | 0.0023 | 0.0026 | 0.0034 | 0.0042 | 90% |
| Ta–F | 1.970 | 1 | 0.0020 | 0.0020 | 0.0022 | 0.0025 | 0.0032 | 0.0040 | 91% |
| Ta–F | 1.985 | 1 | 0.0019 | 0.0019 | 0.0021 | 0.0025 | 0.0031 | 0.0039 | 91% |
| Ta–F | 1.993 | 1 | 0.0020 | 0.0020 | 0.0022 | 0.0026 | 0.0033 | 0.0041 | 90% |
| Ta–F | 1.993 | 1 | 0.0019 | 0.0020 | 0.0022 | 0.0026 | 0.0033 | 0.0041 | 88% |
| Ta–F | 1.993 | 1 | 0.0020 | 0.0021 | 0.0023 | 0.0027 | 0.0034 | 0.0043 | 88% |
| Ta–F | 1.996 | 1 | 0.0020 | 0.0020 | 0.0022 | 0.0026 | 0.0034 | 0.0042 | 88% |
| Ta–F | 2.016 | 1 | 0.0022 | 0.0024 | 0.0028 | 0.0034 | 0.0046 | 0.0058 | 85% |
| Ta–F | 2.027 | 1 | 0.0020 | 0.0021 | 0.0024 | 0.0028 | 0.0037 | 0.0046 | 87% |
| Ta–F | 2.054 | 1 | 0.0024 | 0.0025 | 0.0030 | 0.0037 | 0.0050 | 0.0063 | 84% |
| Ta–F | 2.066 | 1 | 0.0023 | 0.0024 | 0.0029 | 0.0036 | 0.0048 | 0.0061 | 87% |
| Ta–F | 2.103 | 1 | 0.0025 | 0.0026 | 0.0031 | 0.0039 | 0.0053 | 0.0068 | 83% |

Where a shell is narrow, a measurement sees its thermal σ² and the static variance of its lengths added together. By kind, and split at any gap of over 0.2 Å, these are:

| Pair | Contacts in the primitive cell | Mean length (Å) | Static variance (Å²) | Thermal σ² at 20 K (Å²) | At 300 K | Range of lengths (Å) | Range of σ² at 300 K |
| --- | --- | --- | --- | --- | --- | --- | --- |
| Zr–F | 15 | 2.077 | 0.0028 | 0.0024 | 0.0037 | 1.998 to 2.210 | 0.0029 to 0.0064 |
| In–F | 40 | 2.104 | 0.0061 | 0.0026 | 0.0050 | 2.020 to 2.351 | 0.0027 to 0.0227 |
| Ta–F | 25 | 1.927 | 0.0082 | 0.0018 | 0.0022 | 1.825 to 2.103 | 0.0014 to 0.0039 |

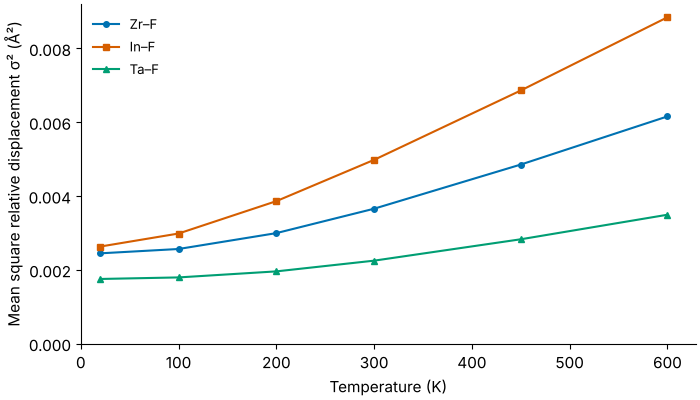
The mean σ² of each kind of near contact in F2. A stiff bond has a small value that rises slowly.

### Pair distribution

Every pair within 13.5 Å adds a Gaussian of variance σ² at its distance. With ρᵢⱼ(r) the pairs of two elements per Å and per atom, each counted from both of its atoms, ρ the atoms per Å³ and w an element's weight, G(r) = Σ wᵢ·wⱼ·ρᵢⱼ(r)/(⟨w⟩²·r) − 4πr·ρ. Here ρ = 1/14.359. For X-rays w is taken as the atomic number, and for neutrons it is the natural element's scattering length in pymatgen's table. At 300 K, in 1/Å²:

| r (Å) | X-rays | neutrons |
| --- | --- | --- |
| 1.20 | −1.05 | −1.05 |
| 1.30 | −1.14 | −1.14 |
| 1.40 | −1.23 | −1.23 |
| 1.50 | −1.31 | −1.31 |
| 1.60 | −1.40 | −1.40 |
| 1.70 | −1.48 | −1.48 |
| 1.80 | 1.20 | 0.23 |
| 1.90 | 0.51 | −0.22 |
| 2.00 | 4.47 | 2.65 |
| 2.10 | 3.87 | 2.26 |
| 2.20 | −0.28 | −0.69 |
| 2.30 | −1.41 | −1.23 |
| 2.40 | −1.63 | −0.66 |
| 2.50 | −1.52 | 0.52 |
| 2.60 | −1.35 | 1.68 |
| 2.70 | −1.34 | 2.04 |
| 2.80 | −1.56 | 1.38 |
| 2.90 | −1.86 | 0.39 |
| 3.00 | −2.09 | −0.37 |
| 3.10 | −2.25 | −0.89 |
| 3.20 | −2.33 | −1.22 |
| 3.30 | −2.27 | −1.39 |
| 3.40 | −1.73 | −1.39 |
| 3.50 | −0.66 | −1.27 |
| 3.60 | −1.40 | −1.33 |
| 3.70 | −1.74 | −1.05 |
| 3.80 | −0.46 | −0.23 |
| 3.90 | 2.56 | 0.13 |
| 4.00 | 4.76 | 0.64 |
| 4.10 | 4.54 | 0.94 |
| 4.20 | 1.60 | 0.36 |
| 4.30 | 0.02 | 0.06 |
| 4.40 | −0.26 | 0.21 |
| 4.50 | −0.22 | 0.48 |
| 4.60 | −0.25 | 0.61 |
| 4.70 | −0.48 | 0.48 |
| 4.80 | −0.84 | 0.20 |
| 4.90 | −1.13 | −0.03 |
| 5.00 | −1.11 | −0.11 |
| 5.10 | −0.53 | 0.00 |
| 5.20 | 0.74 | 0.36 |
| 5.30 | 2.37 | 0.82 |
| 5.40 | 3.33 | 1.08 |
| 5.50 | 3.29 | 0.99 |
| 5.60 | 2.89 | 0.68 |
| 5.70 | 2.30 | 0.32 |
| 5.80 | 1.67 | 0.13 |
| 5.90 | 1.18 | 0.16 |
| 6.00 | 0.40 | 0.09 |
| 6.10 | −0.80 | −0.28 |
| 6.20 | −1.81 | −0.78 |
| 6.30 | −2.14 | −1.00 |
| 6.40 | −1.97 | −0.90 |
| 6.50 | −1.66 | −0.69 |
| 6.60 | −1.41 | −0.50 |
| 6.70 | −1.17 | −0.41 |
| 6.80 | −0.82 | −0.39 |
| 6.90 | −0.36 | −0.28 |
| 7.00 | 0.05 | −0.02 |
| 7.10 | −0.04 | 0.19 |
| 7.20 | −0.78 | 0.15 |
| 7.30 | −1.66 | −0.09 |
| 7.40 | −2.19 | −0.29 |
| 7.50 | −2.01 | −0.26 |
| 7.60 | −1.54 | −0.06 |
| 7.70 | −1.49 | 0.08 |
| 7.80 | −1.01 | 0.21 |
| 7.90 | −0.01 | 0.40 |
| 8.00 | 0.47 | 0.49 |

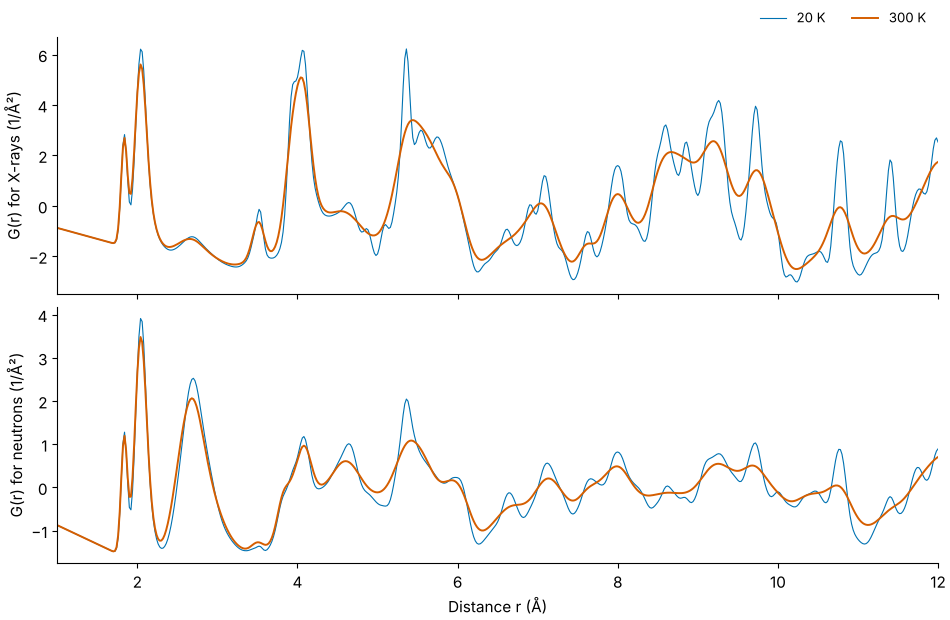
The reduced pair distribution function of F2 at 20 and 300 K, weighted for X-rays and for neutrons. The peaks' widths come from harmonic vibration alone, with no instrument's blur.

### Kinetic energies and isotopes

An atom's kinetic energy K is half of its share of every mode's energy, and its mean force constant is its mass times its mean square angular frequency. K exceeds the classical 3kT/2 by an amount that, when hot, goes as the force constant over the mass, so among one element's sites the stiffest draws the heavy isotopes most. Modes too soft to count elsewhere are given their classical energy here. For a nominal isotope one unit heavier than the element's mean mass m, whether or not it has one, ln β = (K/kT − 3/2)/(m + 1), to first order in the mass. For the first site below at 300 K that is (47.770/25.852 − 1.5)/(19.00 + 1) = 17.39×10⁻³. Between two phases at equilibrium the difference of their 1000 ln β is the vibrational part of the fractionation, per thousand. In the heaviest elements the nucleus's size matters more.

| Element | Atoms | Nearest neighbour (Å) | K at 20 K (meV) | K at 300 K | K at 600 K | Force constant (N/m) | 1000 ln β at 300 K | At 600 K |
| --- | --- | --- | --- | --- | --- | --- | --- | --- |
| F | 1 | 1.985 | 28.781 | 47.770 | 82.385 | 149 | 17.39 | 4.67 |
| F | 1 | 2.027 | 29.251 | 47.618 | 82.261 | 145 | 17.10 | 4.55 |
| F | 1 | 2.058 | 27.954 | 47.048 | 81.953 | 135 | 16.00 | 4.25 |
| F | 1 | 2.021 | 28.724 | 47.935 | 82.495 | 153 | 17.71 | 4.78 |
| F | 1 | 2.020 | 28.504 | 47.577 | 82.273 | 146 | 17.02 | 4.56 |
| F | 1 | 1.946 | 29.468 | 47.756 | 82.351 | 148 | 17.37 | 4.64 |
| F | 1 | 1.831 | 30.924 | 50.455 | 84.067 | 205 | 22.59 | 6.30 |
| F | 1 | 1.842 | 30.757 | 50.224 | 83.905 | 199 | 22.14 | 6.14 |
| F | 1 | 1.832 | 30.811 | 50.407 | 84.043 | 204 | 22.49 | 6.27 |
| F | 1 | 1.970 | 28.037 | 46.950 | 81.897 | 134 | 15.81 | 4.20 |
| F | 1 | 2.050 | 27.724 | 46.717 | 81.762 | 129 | 15.36 | 4.07 |
| F | 1 | 2.041 | 29.769 | 47.662 | 82.280 | 146 | 17.18 | 4.57 |
| F | 1 | 1.998 | 29.547 | 47.579 | 82.220 | 144 | 17.02 | 4.51 |
| F | 1 | 2.068 | 30.982 | 47.736 | 82.263 | 144 | 17.33 | 4.55 |
| F | 1 | 1.842 | 30.370 | 50.097 | 83.839 | 197 | 21.89 | 6.08 |
| F | 1 | 1.825 | 31.015 | 50.570 | 84.153 | 208 | 22.81 | 6.38 |
| F | 1 | 1.996 | 28.981 | 47.408 | 82.149 | 142 | 16.69 | 4.44 |
| F | 1 | 2.037 | 29.546 | 47.814 | 82.390 | 149 | 17.48 | 4.68 |
| F | 1 | 2.048 | 29.719 | 47.813 | 82.364 | 148 | 17.48 | 4.65 |
| F | 1 | 2.061 | 29.044 | 47.115 | 81.955 | 135 | 16.13 | 4.25 |
| F | 1 | 1.832 | 31.125 | 50.545 | 84.116 | 206 | 22.76 | 6.34 |
| F | 1 | 1.970 | 29.185 | 47.397 | 82.134 | 141 | 16.67 | 4.43 |
| F | 1 | 2.081 | 30.150 | 47.804 | 82.318 | 146 | 17.46 | 4.60 |
| F | 1 | 2.066 | 29.474 | 47.436 | 82.133 | 141 | 16.75 | 4.43 |
| F | 1 | 1.854 | 31.996 | 50.228 | 83.831 | 196 | 22.15 | 6.07 |
| F | 1 | 2.037 | 27.334 | 47.290 | 82.137 | 142 | 16.46 | 4.43 |
| F | 1 | 2.068 | 26.525 | 46.343 | 81.576 | 124 | 14.63 | 3.89 |
| F | 1 | 2.058 | 27.788 | 47.027 | 81.951 | 136 | 15.95 | 4.25 |
| F | 1 | 2.044 | 30.454 | 47.965 | 82.423 | 150 | 17.77 | 4.71 |
| F | 1 | 1.848 | 31.829 | 50.364 | 83.921 | 199 | 22.41 | 6.16 |
| F | 1 | 2.016 | 31.546 | 48.648 | 82.794 | 161 | 19.09 | 5.07 |
| F | 1 | 1.830 | 31.303 | 50.554 | 84.126 | 207 | 22.78 | 6.35 |
| F | 1 | 1.993 | 29.153 | 47.416 | 82.146 | 141 | 16.71 | 4.44 |
| F | 1 | 1.993 | 28.912 | 47.587 | 82.263 | 145 | 17.04 | 4.55 |
| F | 1 | 2.080 | 31.877 | 48.119 | 82.464 | 150 | 18.07 | 4.75 |
| F | 1 | 2.022 | 30.444 | 47.963 | 82.419 | 150 | 17.77 | 4.70 |
| F | 1 | 2.026 | 29.555 | 48.281 | 82.683 | 159 | 18.38 | 4.96 |
| F | 1 | 1.854 | 31.700 | 50.107 | 83.761 | 194 | 21.91 | 6.00 |
| F | 1 | 2.054 | 30.536 | 48.002 | 82.427 | 150 | 17.84 | 4.71 |
| F | 1 | 1.834 | 30.672 | 50.374 | 84.019 | 203 | 22.43 | 6.25 |
| F | 1 | 2.058 | 27.820 | 46.954 | 81.907 | 134 | 15.81 | 4.21 |
| F | 1 | 2.055 | 30.719 | 48.156 | 82.549 | 154 | 18.14 | 4.83 |
| F | 1 | 2.041 | 27.425 | 47.151 | 82.042 | 139 | 16.20 | 4.34 |
| F | 1 | 1.838 | 30.628 | 50.253 | 83.936 | 200 | 22.20 | 6.17 |
| F | 1 | 1.993 | 27.709 | 46.936 | 81.896 | 134 | 15.78 | 4.20 |
| F | 1 | 2.036 | 30.839 | 47.919 | 82.378 | 148 | 17.68 | 4.66 |
| Zr | 1 | 2.022 | 24.322 | 45.021 | 80.824 | 481 | 2.62 | 0.69 |
| Zr | 1 | 1.998 | 24.765 | 45.371 | 81.025 | 511 | 2.77 | 0.73 |
| In | 1 | 2.020 | 17.269 | 42.163 | 79.309 | 323 | 1.13 | 0.29 |
| In | 1 | 2.080 | 16.483 | 41.890 | 79.162 | 296 | 1.04 | 0.27 |
| In | 1 | 2.037 | 18.039 | 42.620 | 79.558 | 370 | 1.28 | 0.33 |
| In | 1 | 2.021 | 18.049 | 42.555 | 79.522 | 363 | 1.26 | 0.33 |
| In | 1 | 2.036 | 17.645 | 42.249 | 79.353 | 331 | 1.16 | 0.30 |
| In | 1 | 2.049 | 18.317 | 42.542 | 79.511 | 361 | 1.26 | 0.33 |
| Ta | 1 | 1.825 | 17.390 | 43.752 | 80.270 | 806 | 1.06 | 0.29 |
| Ta | 1 | 1.830 | 17.355 | 43.654 | 80.211 | 788 | 1.04 | 0.28 |
| Ta | 1 | 1.848 | 18.198 | 43.780 | 80.250 | 795 | 1.06 | 0.29 |
| Ta | 1 | 1.832 | 17.510 | 43.699 | 80.236 | 795 | 1.05 | 0.28 |

## Limits

As a test, six supercells were drawn from the harmonic phonons' own distribution of displacements, with zero-point motion. This is the rms force that the harmonic constants miss in them, as a share of the whole, at the first of 100, 300 and 600 K where it passes 40%. The test's supercell is smaller than the phonons', and has harmonic constants of its own. A large share need not shift an element's mean frequency much.

| T (K) | All atoms of F2 | F | Zr | In | Ta |
| --- | --- | --- | --- | --- | --- |
| 300 | 43% | 46% | 26% | 35% | 42% |

The motion is harmonic, so the peaks are symmetric. These values have no error bar of their own. For these phonons DFT's structure of F2 was relaxed afresh in the learned potential, which changed it by 4.3% in volume and up to 0.54 Å in an atom's place. The phonons are those of the result, which can differ from the search's structure too. With the force constants interpolated between the supercell's own wave vectors, F2 has imaginary modes down to 0.33i THz, which are left out of any sum that meets them. At q = (0, 1/6, 0) in the conventional cell's reciprocal axes, interpolation gives 0.33i THz, and a supercell that holds that wave vector gives 0.22 THz. So that mode is an artefact of the interpolation. False softness tends to overstate the atoms' thermal motion, and makes other values that hang on the lowest modes less sure. In F2 43% of the rms force at 300 K isn't harmonic, so its values at that temperature and above are rough. No separate long-range electric term is added to the phonons, so the splitting of longitudinal from transverse optical modes is missing at Γ and rough near it. Neutrons are strongly absorbed by natural In, and that absorption is left out.
